# Growing a film: the amorphous limit and substrates: In2Ni3Si3, polymorph S1

The nominal charges in In2Ni3Si3 are In +3, Ni +2 and Si -4.

Five copies of S1, of 96 atoms each, were melted in the learned potential at 1600 K, which is superheated and no melting point, and held there for 8 ps. Each liquid was relaxed as it stood, and also cooled from 1200 to 320 K at 27.5 K/ps and then relaxed.

To melt it, the crystal was expanded and heated in steps. The slowest element's mean square displacement in each step, as the median of the five, and then in each held liquid over its second half:
```
1200 K  0.92 Å²
1600 K  4.60 Å²
in the liquids: 8.6 10.7 11.4 10.7 10.2 Å²
```

Energies in meV/atom at 0 K. Strongest Bragg peak (S1 has 0.61; above 0.5 not counted as a glass). Share of the nominal anions bonded to another one.
```
melt  quench   E - E(S1)  V/V(S1)  Bragg peak  paired anions
   1  at once     +138.3     1.03        0.23           1.00
   2  at once     +140.9     1.03        0.12           0.97
   3  at once     +149.4     1.03        0.26           0.94
   4  at once     +158.3     1.02        0.13           0.97
   5  at once     +164.1     1.05        0.11           1.00
   1  cooled      +115.2     1.02        0.20           0.97
   2  cooled      +116.3     1.03        0.10           0.97
   3  cooled      +113.5     1.02        0.14           0.94
   4  cooled      +109.0     1.02        0.19           0.97
   5  cooled      +122.9     1.02        0.12           1.00
at once: 5 glasses, lowest +138.3, mean +150.2, standard deviation 11.0
cooled: 5 glasses, lowest +109.0, mean +115.4, standard deviation 5.0
```

The samples are small and were cooled in picoseconds, so a real amorphous film would lie lower, and the limit is an upper bound. The standard deviation is between melts, and leaves out the error of the potential. Only lattices were compared, with nothing calculated of the interface or of reactions at it. Matches in large cells often arise by chance.

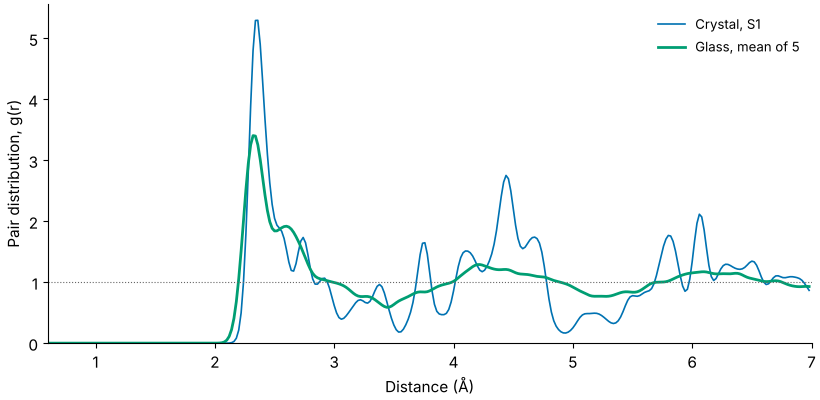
The pair distribution of all atoms in S1 and in the cooled glasses, broadened by 0.05 Å.

Each close polymorph's matches follow. Planes are indexed in the conventional cell on the first line, and a positive strain stretches the film.

```
S1: P-1, a b c 3.754 4.756 27.030, angles 87.4 88.4 89.7, from DFT
substrate  face        film plane  cells, film:substrate  area (Å²)  film's strains (%)
CaF2       (1 1 1)     (0 1 0)                       1:8      101.5  +2.44 -2.32
Si         (1 1 1)     (0 1 1)                       1:8      102.3  +2.76 -2.55
GaP        (1 1 1)     (0 1 1)                       1:8      102.5  +2.85 -2.47
substrates that match: 3 of 29
```

```
S3: Cm, a b c 109.233 3.753 4.750, angles 90.0 91.9 90.0, from DFT
substrates that match: 0 of 29
```

```
S7: C2/m, a b c 55.438 3.739 4.745, angles 90.0 94.9 90.0, from DFT
substrate  face        film plane  cells, film:substrate  area (Å²)  film's strains (%)
CaF2       (1 1 1)     (4 0 1)                       1:9      114.2  +2.36 -0.74
Si         (1 1 1)     (4 0 1)                       1:9      115.1  +2.77 -0.34
GaP        (1 1 1)     (4 0 1)                       1:9      115.3  +2.86 -0.26
substrates that match: 3 of 29
```

```
S4: P-1, a b c 4.785 7.506 27.179, angles 92.3 90.3 90.1, from DFT
substrate  face        film plane  cells, film:substrate  area (Å²)  film's strains (%)
Al2O3      (0 1 -1 2)  (0 0 1)                       2:3       72.9  +2.26 -0.75
substrates that match: 1 of 29
```

```
S5: C2/m, a b c 26.951 3.768 4.744, angles 90.0 92.0 90.0, from DFT
substrate  face        film plane  cells, film:substrate  area (Å²)  film's strains (%)
CaF2       (1 1 1)     (4 0 1)                       1:5       63.4  +1.58 -1.09
Si         (1 1 1)     (4 0 1)                       1:5       63.9  +1.99 -0.70
GaP        (1 1 1)     (4 0 1)                       1:5       64.1  +2.07 -0.61
Pt         (1 1 1)     (2 0 1)                      2:16      106.9  +0.96 -2.70
BaF2       (1 1 0)     (2 0 -1)                      2:4      107.5  +2.78 -1.71
substrates that match: 5 of 29
```

```
S33: Pmc2_1, a b c 3.758 13.874 4.684, angles 90.0 90.0 90.0, from DFT
substrate  face        film plane  cells, film:substrate  area (Å²)  film's strains (%)
KBr        (0 0 1)     (1 0 0)                       1:3       64.1  -0.05 -1.33
CdTe       (0 0 1)     (1 0 0)                       1:3       63.8  -0.26 -1.53
MgF2       (0 0 1)     (1 0 0)                       1:3       63.3  -0.64 -1.91
TiO2       (0 0 1)     (1 0 0)                       1:3       63.0  -0.91 -2.17
GaP        (1 1 0)     (0 2 1)                       1:3       62.8  +2.34 -2.53
Si         (1 1 0)     (0 2 1)                       1:3       62.6  +2.25 -2.61
substrates that match: 8 of 29, the first 6 shown
```

```
S21: P1, a b c 3.751 4.759 54.163, angles 88.6 88.3 89.9, from DFT
substrates that match: 0 of 29
```

```
S8: P1, a b c 3.733 4.739 27.460, angles 92.6 92.6 90.2, from DFT
substrates that match: 0 of 29
```

```
S9: Cm, a b c 27.233 3.762 4.719, angles 90.0 95.1 90.0, from DFT
substrate  face        film plane  cells, film:substrate  area (Å²)  film's strains (%)
CaF2       (0 0 1)     (0 0 1)                       2:7      102.5  +1.74 -1.62
Si         (0 0 1)     (0 0 1)                       2:7      103.4  +2.15 -1.23
GaP        (0 0 1)     (0 0 1)                       2:7      103.5  +2.24 -1.14
Pt         (1 1 1)     (2 0 1)                      2:16      106.9  -1.06 -2.94
substrates that match: 4 of 29
```

```
S10: P1, a b c 6.031 6.057 27.267, angles 91.9 94.6 103.0, from DFT
substrate  face        film plane  cells, film:substrate  area (Å²)  film's strains (%)
MgO        (0 0 1)     (0 0 1)                       2:8       70.1  +0.89 -2.40
substrates that match: 1 of 29
```

```
S26: P1, a b c 3.748 4.743 55.093, angles 92.2 90.8 90.1, from DFT
substrates that match: 0 of 29
```

```
S99: P1, a b c 3.756 4.687 28.128, angles 93.7 91.7 90.2, from DFT
substrate  face        film plane  cells, film:substrate  area (Å²)  film's strains (%)
CaF2       (1 1 1)     (0 1 2)                       1:9      114.2  +2.74 -2.03
substrates that match: 1 of 29
```

Those substrates' conventional cells, in Å, as relaxed in r²SCAN+rVV10:
```
CaF2     Fm-3m     5.413 5.413 5.413
Si       Fd-3m     5.434 5.434 5.434
GaP      F-43m     5.439 5.439 5.439
Al2O3    R-3c      4.750 4.750 12.962
Pt       Fm-3m     3.929 3.929 3.929
BaF2     Fm-3m     6.166 6.166 6.166
KBr      Fm-3m     6.537 6.537 6.537
CdTe     F-43m     6.523 6.523 6.523
MgF2     P4_2/mnm  4.595 4.595 3.030
TiO2     P4_2/mnm  4.583 4.583 2.951
MgO      Fm-3m     4.187 4.187 4.187
```
